# The orderings of SrEuCdSe3O9 on framework F1

The nominal charges in SrEuCdSe3O9 are Sr +2, Eu +2, Cd +2, Se +4 and O -2. This lists ways in which its elements can be arranged on one framework, each relaxed, atoms and cell together. These energies come from a learned interatomic potential, not from DFT, and are for static structures at zero pressure.

Framework F1 was taken from state S1. In its cell of 60 atoms, Sr, Cd and Eu share sites, which gives 34650 arrangements. With the shared sites taken as alike it has space group P21/c, and 6 symmetry operations map the cell on itself. 2658 distinct ones were relaxed. A lattice cluster expansion proposed most of them, by importance sampling, but every energy is the potential's own.

The mean cell, in Å and degrees: a 9.497, b 9.677, c 10.807, α 83.5, β 81.5, γ 65.6
Its other atoms, in fractional coordinates:
Se 0.576 0.931 0.828
Se 0.018 0.372 0.772
Se 0.650 0.295 0.892
Se 0.093 0.737 0.833
Se 0.911 0.264 0.163
Se 0.353 0.706 0.104
Se 0.984 0.629 0.226
Se 0.425 0.071 0.167
Se 0.243 0.598 0.496
Se 0.686 0.042 0.439
Se 0.318 0.962 0.559
Se 0.759 0.402 0.502
O 0.645 0.041 0.728
O 0.631 0.239 0.045
O 0.464 0.368 0.853
O 0.035 0.432 0.620
O 0.340 0.126 0.559
O 0.024 0.627 0.933
O 0.329 0.542 0.106
O 0.341 0.244 0.231
O 0.325 0.112 0.043
O 0.204 0.300 0.810
O 0.327 0.426 0.432
O 0.345 0.556 0.620
O 0.980 0.374 0.063
O 0.963 0.571 0.378
O 0.799 0.703 0.186
O 0.372 0.763 0.952
O 0.673 0.459 0.889
O 0.355 0.962 0.267
O 0.666 0.877 0.441
O 0.675 0.576 0.564
O 0.658 0.441 0.378
O 0.538 0.632 0.144
O 0.660 0.759 0.764
O 0.677 0.890 0.952
O 0.310 0.709 0.397
O 0.300 0.902 0.711
O 0.132 0.034 0.520
O 0.701 0.099 0.286
O 0.007 0.792 0.227
O 0.690 0.294 0.604
O 0.997 0.208 0.772
O 0.009 0.908 0.898
O 0.990 0.780 0.709
O 0.872 0.972 0.476
O 0.995 0.091 0.100
O 0.011 0.223 0.287
The shared sites:
1 0.482 0.632 0.752
2 0.571 0.721 0.343
3 0.765 0.613 0.989
4 0.854 0.701 0.578
5 0.236 0.388 0.007
6 0.433 0.280 0.657
7 0.519 0.368 0.244
8 0.148 0.300 0.420
9 0.188 0.034 0.910
10 0.814 0.966 0.087
11 0.903 0.055 0.674
12 0.100 0.948 0.323

Each line gives the elements on the shared sites in that order, the space group before relaxing if it isn't P1, the number of arrangements that symmetry makes the same as this one, the relaxed volume in Å³/atom, and the energy in meV per atom above the lowest state of SrEuCdSe3O9 that the search found. These are the 100 lowest of the 2658, in no order.

Cd Cd Cd Cd Sr Sr Eu Eu Sr Eu Eu Sr, ×6, 14.87, +0.6
Cd Cd Cd Cd Eu Sr Sr Sr Eu Eu Sr Eu, ×6, 14.86, +0.1
Cd Cd Sr Cd Eu Cd Eu Sr Eu Sr Sr Eu, ×6, 14.83, +1.5
Eu Sr Eu Sr Cd Sr Sr Eu Cd Cd Eu Cd, ×6, 14.83, +1.6
Sr Sr Cd Sr Eu Eu Eu Eu Cd Cd Cd Sr, ×6, 14.83, +1.0
Sr Eu Sr Eu Cd Eu Eu Sr Cd Cd Sr Cd, ×6, 14.83, +1.6
Cd Cd Cd Cd Eu Eu Sr Sr Sr Sr Eu Eu, P-1, ×3, 14.87, +0.9
Sr Eu Cd Sr Eu Eu Sr Eu Cd Cd Cd Sr, ×6, 14.83, +1.5
Eu Cd Eu Eu Sr Cd Cd Cd Sr Sr Sr Eu, ×6, 14.84, +1.5
Sr Eu Eu Sr Eu Sr Eu Sr Cd Cd Cd Cd, ×6, 14.86, +0.4
Eu Sr Cd Eu Eu Sr Eu Sr Cd Cd Cd Sr, ×6, 14.83, +1.6
Sr Sr Eu Eu Cd Eu Sr Sr Cd Cd Eu Cd, ×6, 14.83, +1.5
Eu Sr Eu Eu Cd Sr Eu Sr Cd Cd Sr Cd, ×6, 14.83, +1.4
Sr Eu Eu Eu Cd Sr Cd Cd Eu Sr Sr Cd, ×6, 14.83, +1.4
Eu Sr Eu Sr Cd Sr Eu Sr Cd Cd Eu Cd, ×6, 14.83, +1.4
Eu Cd Sr Sr Eu Cd Cd Cd Eu Eu Sr Sr, ×6, 14.83, +1.4
Cd Cd Cd Cd Eu Sr Sr Sr Eu Sr Eu Eu, ×6, 14.86, +0.4
Eu Cd Eu Sr Eu Cd Cd Cd Eu Sr Sr Sr, ×6, 14.84, +1.2
Cd Cd Eu Cd Sr Cd Eu Sr Sr Eu Eu Sr, ×6, 14.84, +1.5
Cd Cd Cd Cd Eu Sr Eu Sr Sr Eu Eu Sr, ×6, 14.87, +0.6
Sr Eu Sr Eu Cd Eu Cd Cd Sr Sr Eu Cd, ×6, 14.83, +1.3
Cd Cd Sr Cd Sr Cd Eu Eu Eu Sr Sr Eu, ×6, 14.83, +1.5
Cd Cd Cd Cd Sr Sr Eu Sr Eu Sr Eu Eu, ×6, 14.86, +0.5
Cd Cd Eu Cd Sr Cd Sr Sr Eu Sr Eu Eu, ×6, 14.83, +1.3
Eu Sr Eu Sr Cd Cd Cd Cd Sr Eu Sr Eu, ×6, 14.86, +0.7
Cd Cd Cd Cd Sr Eu Sr Eu Eu Eu Sr Sr, ×6, 14.86, +0.7
Eu Eu Sr Eu Sr Eu Sr Cd Cd Sr Cd Cd, ×6, 14.85, +1.6
Sr Eu Eu Eu Eu Sr Sr Sr Cd Cd Cd Cd, ×6, 14.87, +0.7
Cd Sr Cd Cd Eu Sr Eu Eu Sr Sr Cd Eu, ×6, 14.83, +1.3
Cd Sr Cd Cd Eu Eu Eu Sr Sr Eu Cd Sr, ×6, 14.83, +1.5
Sr Sr Eu Sr Cd Eu Cd Cd Sr Eu Eu Cd, ×6, 14.84, +1.6
Sr Sr Sr Sr Cd Cd Cd Cd Eu Eu Eu Eu, ×6, 14.86, 0.0
Cd Cd Eu Cd Sr Cd Eu Eu Sr Sr Eu Sr, ×6, 14.84, +1.6
Eu Sr Sr Sr Cd Sr Eu Eu Cd Cd Eu Cd, ×6, 14.83, +1.7
Cd Eu Cd Cd Eu Eu Sr Sr Sr Eu Cd Sr, ×6, 14.84, +1.7
Sr Sr Sr Eu Cd Cd Cd Cd Eu Eu Sr Eu, ×6, 14.86, +0.3
Eu Sr Sr Eu Cd Cd Cd Cd Eu Eu Sr Sr, P-1, ×3, 14.86, +0.5
Sr Sr Eu Eu Eu Sr Eu Sr Cd Cd Cd Cd, ×6, 14.86, +0.6
Eu Eu Sr Sr Cd Sr Sr Eu Cd Cd Eu Cd, ×6, 14.83, +1.6
Sr Cd Eu Eu Sr Cd Cd Cd Eu Sr Sr Eu, ×6, 14.83, +1.6
Sr Sr Sr Eu Cd Eu Cd Cd Sr Eu Eu Cd, ×6, 14.83, +1.3
Eu Sr Sr Eu Eu Eu Sr Sr Cd Cd Cd Cd, ×6, 14.86, +0.4
Sr Sr Eu Eu Cd Eu Cd Cd Sr Sr Eu Cd, ×6, 14.83, +1.3
Cd Eu Cd Cd Eu Sr Eu Sr Sr Sr Cd Eu, ×6, 14.83, +1.5
Sr Cd Sr Eu Eu Cd Cd Cd Sr Eu Eu Sr, ×6, 14.83, +1.5
Sr Cd Sr Eu Sr Cd Cd Cd Eu Sr Eu Eu, ×6, 14.83, +1.3
Cd Eu Cd Cd Eu Sr Sr Sr Eu Eu Cd Sr, ×6, 14.83, +1.5
Cd Cd Cd Cd Eu Eu Eu Sr Sr Sr Sr Eu, ×6, 14.86, +0.5
Sr Sr Cd Sr Eu Sr Eu Eu Cd Cd Cd Eu, ×6, 14.83, +1.2
Eu Cd Eu Sr Eu Cd Cd Cd Sr Sr Sr Eu, ×6, 14.84, +1.5
Cd Cd Sr Cd Sr Cd Sr Eu Eu Eu Sr Eu, ×6, 14.83, +1.5
Cd Cd Cd Cd Eu Sr Sr Eu Eu Sr Sr Eu, P-1, ×3, 14.86, +0.1
Sr Sr Eu Sr Cd Cd Cd Cd Eu Eu Sr Eu, ×6, 14.86, +0.3
Eu Eu Eu Sr Cd Eu Sr Sr Cd Cd Sr Cd, ×6, 14.83, +1.3
Sr Sr Eu Eu Sr Eu Eu Sr Cd Cd Cd Cd, ×6, 14.86, +0.6
Sr Cd Sr Eu Eu Cd Cd Cd Sr Sr Eu Eu, ×6, 14.84, +1.4
Cd Eu Cd Cd Eu Sr Eu Sr Sr Eu Cd Sr, ×6, 14.84, +1.4
Sr Sr Eu Eu Cd Cd Cd Cd Eu Sr Eu Sr, ×6, 14.86, +0.3
Eu Sr Sr Eu Cd Eu Cd Cd Sr Sr Eu Cd, ×6, 14.83, +1.1
Eu Sr Eu Sr Eu Sr Eu Sr Cd Cd Cd Cd, P-1, ×3, 14.86, +0.3
Cd Cd Cd Cd Sr Sr Eu Sr Sr Eu Eu Eu, ×6, 14.86, +0.4
Cd Cd Sr Cd Eu Cd Sr Sr Eu Eu Eu Sr, ×6, 14.83, +1.3
Sr Eu Eu Eu Cd Sr Cd Cd Sr Eu Sr Cd, ×6, 14.83, +1.1
Eu Sr Eu Sr Cd Sr Cd Cd Eu Sr Eu Cd, ×6, 14.83, +1.6
Cd Cd Sr Cd Sr Cd Eu Sr Eu Eu Eu Sr, ×6, 14.83, +1.6
Eu Cd Eu Sr Eu Cd Cd Cd Sr Eu Sr Sr, ×6, 14.84, +1.2
Eu Sr Sr Sr Cd Sr Cd Cd Eu Eu Eu Cd, ×6, 14.83, +1.6
Eu Eu Cd Eu Sr Sr Sr Sr Cd Cd Cd Eu, ×6, 14.84, +1.3
Cd Cd Cd Cd Eu Sr Eu Sr Eu Eu Sr Sr, ×6, 14.86, +0.1
Cd Sr Cd Cd Eu Eu Sr Sr Eu Eu Cd Sr, ×6, 14.83, +1.4
Cd Sr Cd Cd Eu Sr Sr Eu Eu Sr Cd Eu, ×6, 14.83, +1.3
Cd Cd Cd Cd Sr Sr Sr Eu Sr Eu Eu Eu, ×6, 14.86, +0.2
Eu Eu Sr Eu Sr Sr Eu Sr Cd Cd Cd Cd, ×6, 14.86, +0.2
Sr Eu Cd Eu Eu Sr Sr Eu Cd Cd Cd Sr, ×6, 14.84, +1.7
Cd Cd Cd Cd Sr Eu Eu Eu Sr Eu Sr Sr, ×6, 14.87, +0.5
Eu Sr Eu Sr Cd Sr Cd Cd Eu Eu Sr Cd, ×6, 14.83, +1.5
Cd Cd Sr Cd Eu Cd Sr Eu Sr Sr Eu Eu, ×6, 14.83, +1.4
Eu Cd Eu Sr Eu Cd Cd Cd Sr Sr Eu Sr, ×6, 14.84, +1.4
Cd Sr Cd Cd Sr Sr Eu Eu Eu Sr Cd Eu, ×6, 14.83, +1.5
Sr Eu Sr Eu Cd Sr Cd Cd Sr Eu Eu Cd, ×6, 14.83, +1.3
Eu Cd Sr Eu Sr Cd Cd Cd Eu Sr Sr Eu, ×6, 14.84, +1.7
Sr Sr Eu Eu Cd Cd Cd Cd Eu Eu Sr Sr, ×6, 14.86, +0.2
Eu Eu Sr Sr Eu Sr Eu Sr Cd Cd Cd Cd, ×6, 14.86, +0.3
Eu Eu Sr Sr Cd Eu Cd Cd Sr Eu Sr Cd, ×6, 14.84, +1.6
Sr Sr Sr Eu Cd Cd Cd Cd Sr Eu Eu Eu, ×6, 14.86, +0.1
Eu Eu Eu Eu Sr Sr Sr Cd Cd Sr Cd Cd, ×6, 14.85, +1.7
Cd Cd Cd Cd Eu Sr Eu Sr Sr Sr Eu Eu, ×6, 14.86, +0.8
Cd Cd Cd Cd Sr Eu Sr Sr Eu Eu Sr Eu, ×6, 14.86, +0.5
Cd Sr Cd Cd Sr Eu Sr Eu Sr Eu Cd Eu, ×6, 14.84, +1.6
Cd Cd Cd Cd Eu Sr Sr Eu Sr Sr Eu Eu, ×6, 14.86, +0.4
Cd Cd Cd Cd Eu Eu Sr Sr Sr Eu Eu Sr, ×6, 14.86, +0.8
Eu Eu Cd Eu Sr Eu Sr Sr Cd Cd Cd Sr, ×6, 14.84, +1.4
Sr Eu Sr Eu Sr Eu Sr Eu Cd Cd Cd Cd, P-1, ×3, 14.86, +0.2
Eu Sr Sr Sr Cd Eu Eu Eu Cd Cd Sr Cd, ×6, 14.83, +1.4
Sr Cd Sr Sr Eu Cd Cd Cd Eu Eu Eu Sr, ×6, 14.83, +1.3
Cd Cd Cd Cd Sr Eu Eu Sr Sr Eu Eu Sr, P-1, ×3, 14.87, +0.8
Sr Sr Eu Sr Eu Eu Eu Sr Cd Cd Cd Cd, ×6, 14.86, +0.4
Eu Sr Eu Eu Eu Sr Sr Sr Cd Cd Cd Cd, ×6, 14.86, +0.5
Sr Cd Eu Eu Eu Cd Cd Cd Eu Sr Sr Sr, ×6, 14.83, +1.6
Sr Sr Sr Eu Sr Eu Eu Eu Cd Cd Cd Cd, ×6, 14.86, +0.2

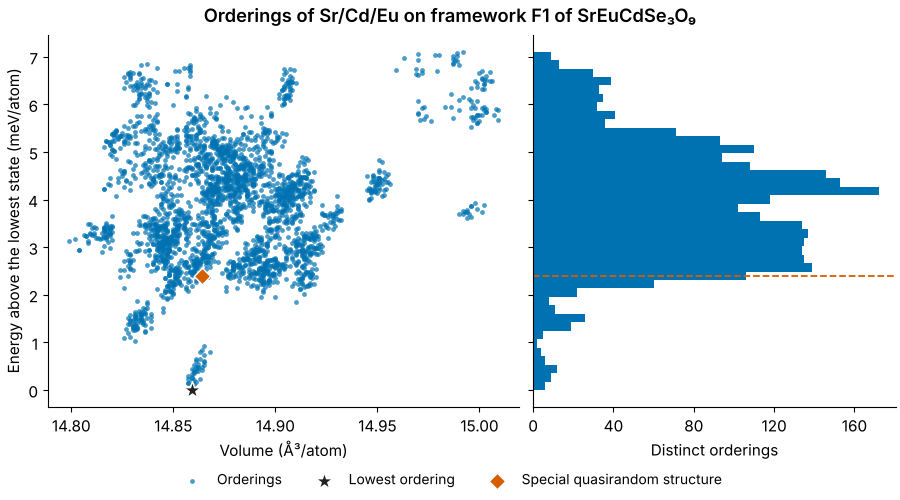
A sample of 2,658 orderings of Sr/Cd/Eu in the 60-atom cell of framework F1, weighted towards low energies, lies from 0.0 to +7.1 meV/atom once relaxed. The special quasirandom structure lies at +2.4.
